# The orderings of Ra2HoIn2I13 on framework F2

The nominal charges in Ra2HoIn2I13 are Ra +2, Ho +3, In +3 and I -1. This lists ways in which its elements can be arranged on one framework, each relaxed, atoms and cell together. These energies come from the open learned potential PET-MAD (pet-mad-s v1.6.0), an open potential that learned r²SCAN, not from DFT, and are for static structures at zero pressure.

Framework F2 was taken from state S19. In its cell of 36 atoms, Ho and Ra share sites, which gives 15 arrangements. With the shared sites taken as alike it has space group P1, and 1 symmetry operations map the cell on itself. Symmetry leaves 15 distinct ones, and all were relaxed. In 10 the atoms left the framework as they relaxed.

The mean cell, in Å and degrees: a 11.802, b 12.337, c 14.043, α 95.3, β 96.6, γ 108.6
Its other atoms, in fractional coordinates:
In 0.685 0.294 0.490
In 0.951 0.148 0.052
In 0.233 0.776 0.951
In 0.435 0.738 0.557
I 0.213 0.597 0.585
I 0.871 0.876 0.601
I 0.149 0.296 0.384
I 0.021 0.252 0.656
I 0.916 0.800 0.308
I 0.643 0.310 0.677
I 0.815 0.978 0.899
I 0.857 0.481 0.444
I 0.053 0.328 0.964
I 0.242 0.053 0.581
I 0.705 0.080 0.439
I 0.022 0.757 0.832
I 0.568 0.585 0.569
I 0.812 0.149 0.186
I 0.353 0.449 0.175
I 0.659 0.614 0.854
I 0.589 0.768 0.120
I 0.361 0.276 0.846
I 0.148 0.719 0.120
I 0.437 0.767 0.366
I 0.393 0.984 0.951
I 0.527 0.928 0.686
I 0.728 0.486 0.114
I 0.299 0.597 0.868
I 0.478 0.284 0.371
I 0.117 0.042 0.111
The shared sites:
1 0.982 0.057 0.445
2 0.319 0.350 0.606
3 0.086 0.049 0.777
4 0.486 0.511 0.002
5 0.860 0.767 0.055
6 0.627 0.594 0.319

Each line gives the elements on the shared sites in that order, the space group before relaxing if it isn't P1, the number of arrangements that symmetry makes the same as this one, the relaxed volume in Å³/atom, and the energy in meV per atom above the lowest state of Ra2HoIn2I13 that the search found. 

Ra Ra Ra Ho Ho Ra, ×1, 52.20, +11.9, left the framework
Ra Ho Ra Ho Ra Ra, ×1, 53.23, +18.9
Ra Ho Ra Ra Ho Ra, ×1, 52.23, +13.9, left the framework
Ra Ho Ra Ra Ra Ho, ×1, 55.20, +37.2, left the framework
Ho Ra Ho Ra Ra Ra, ×1, 49.98, +23.7, left the framework
Ra Ra Ra Ho Ra Ho, ×1, 53.48, +21.9
Ra Ra Ra Ra Ho Ho, ×1, 54.97, +37.0, left the framework
Ra Ho Ho Ra Ra Ra, ×1, 49.10, +28.0, left the framework
Ra Ra Ho Ho Ra Ra, ×1, 52.15, +28.8
Ho Ra Ra Ra Ra Ho, ×1, 53.90, +19.8, left the framework
Ra Ra Ho Ra Ho Ra, ×1, 51.60, +26.1, left the framework
Ho Ra Ra Ra Ho Ra, ×1, 52.78, +13.1, left the framework
Ho Ra Ra Ho Ra Ra, ×1, 51.99, +5.3
Ra Ra Ho Ra Ra Ho, ×1, 50.78, +32.5, left the framework
Ho Ho Ra Ra Ra Ra, ×1, 51.99, +25.4

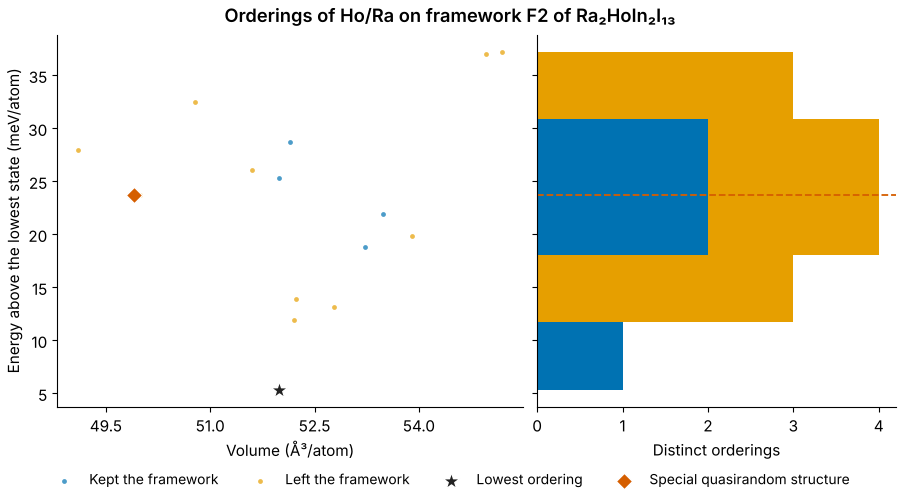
The 15 distinct orderings of Ho/Ra in the 36-atom cell of framework F2 lie from +5.3 to +37.2 meV/atom once relaxed. The special quasirandom structure lies at +23.7. The mean over all arrangements is +22.9. In 10 the atoms left the framework.
